# The statistical mechanics of Al3Co2Cu9B2P2Cl36

The nominal charges in Al3Co2Cu9B2P2Cl36 are Al +3, Co +3, Cu +1, B +3, P +3 and Cl -1. This works out the orderings within each of its polymorphs, which polymorph is lowest at each temperature, and whether it would split into other compounds. These energies come from a learned interatomic potential, not from DFT, and are for static structures at zero pressure. Heights are in meV per atom above the lowest state that the search found. A structure is given by its space group, its conventional cell in Å and degrees, and one atom of each site, with its Wyckoff position and fractional coordinates. Wave vectors and meshes refer to the primitive cell that was calculated, which isn't always the one printed. An atom's neighbours are those within 1.2 times the distance of its nearest, with each distance scaled by the two atoms' covalent radii, and any within the sum of those radii.

## Exchanges

The energy in eV to exchange two atoms and relax, from the cheapest to the dearest exchange tried:
In S1, in a cell of 54 atoms: B with Al, 0.00 to 0.14; B with P, 1.35 to 1.81; B with Co, 0.26 to 0.83; B with Cu, 0.97 to 2.22; Al with P, 0.94 to 1.74; Al with Co, 0.42 to 0.98; Al with Cu, 1.48 to 3.23; P with Co, 1.39 to 3.36; P with Cu, 1.08 to 5.31; Co with Cu, 0.37 to 1.56.
In S109, in a cell of 54 atoms: B with Al, 0.00 to 0.12; B with P, 0.41 to 1.74; B with Co, 0.69 to 0.92; B with Cu, 0.69 to 3.38; Al with P, 1.27 to 2.07; Al with Co, 0.37 to 0.82; Al with Cu, 0.44 to 2.48; P with Co, 2.16 to 2.88; P with Cu, 0.68 to 6.48; Co with Cu, -0.10 to 0.94.
In S118, in a cell of 54 atoms: B with Al, 0.00 to 0.10; B with P, 0.73 to 1.14; B with Co, 0.30 to 1.41; B with Cu, 1.14 to 3.62; Al with P, 0.66 to 1.89; Al with Co, 0.58 to 1.03; Al with Cu, 0.56 to 3.23; P with Co, 1.49 to 2.75; P with Cu, 1.17 to 3.61; Co with Cu, -0.23 to 0.86.

## Framework F1

Framework F1 was taken from state S1. In its cell of 54 atoms, B, Al, P and Co share sites, which gives 7560 arrangements. With the shared sites taken as alike it has space group P1, and 1 symmetry operations map the cell on itself. 1263 distinct ones were relaxed. A lattice cluster expansion proposed most of them, by importance sampling, but every energy is the potential's own. In 373 the atoms left the framework as they relaxed.

At 900 K, kT = 0.07756 eV. For F1, the 10 largest terms g exp(−ΔE/kT), with ΔE in eV for the cell of 54 atoms above its lowest ordering, and g the number of arrangements that an ordering stands for:
1 × exp(−0.0000/0.07756) = 1
1 × exp(−0.0022/0.07756) = 0.9725
1 × exp(−0.0258/0.07756) = 0.7169
1 × exp(−0.0392/0.07756) = 0.6032
1 × exp(−0.0473/0.07756) = 0.5434
1 × exp(−0.0632/0.07756) = 0.4428
1 × exp(−0.0694/0.07756) = 0.4084
1 × exp(−0.0732/0.07756) = 0.3893
1 × exp(−0.0762/0.07756) = 0.3744
1 × exp(−0.0859/0.07756) = 0.3303
The other 1253 orderings add 2.895.
Z = 8.677, so F = −kT ln Z = -0.1676 eV for the cell, or -3.10 meV/atom. The mean ΔE is 0.0757 eV, so S = ln Z + ⟨ΔE⟩/kT = 2.161 + 0.976 = 3.136 k for the cell, against ln 7560 = 8.931 k for a random arrangement.

The lowest ordering of F1:
P1; a 11.506, b 11.606, c 11.732, α 69.0, β 65.9, γ 66.3
Al 0.117 0.785 0.440
Al 0.556 0.898 0.196
Al 0.769 0.446 0.098
Co 0.428 0.124 0.774
Co 0.864 0.235 0.544
Cu 0.768 0.949 0.593
Cu 0.611 0.790 0.920
Cu 0.708 0.581 0.378
Cu 0.175 0.174 0.646
Cu 0.228 0.075 0.373
Cu 0.088 0.187 0.969
Cu 0.997 0.513 0.471
Cu 0.571 0.265 0.451
Cu 0.830 0.323 0.813
B 0.327 0.343 0.310
B 0.659 0.685 0.644
P 0.022 0.018 0.028
P 0.221 0.572 0.881
Cl 0.872 0.001 0.193
Cl 0.790 0.146 0.450
Cl 0.678 0.840 0.531
Cl 0.487 0.221 0.331
Cl 0.976 0.816 0.625
Cl 0.954 0.990 0.909
Cl 0.805 0.621 0.963
Cl 0.635 0.988 0.794
Cl 0.097 0.589 0.050
Cl 0.030 0.712 0.359
Cl 0.908 0.419 0.396
Cl 0.746 0.761 0.218
Cl 0.213 0.369 0.475
Cl 0.151 0.507 0.802
Cl 0.037 0.317 0.781
Cl 0.823 0.573 0.663
Cl 0.292 0.166 0.969
Cl 0.253 0.274 0.244
Cl 0.132 0.968 0.309
Cl 0.957 0.322 0.125
Cl 0.430 0.919 0.387
Cl 0.348 0.021 0.704
Cl 0.241 0.740 0.778
Cl 0.066 0.099 0.573
Cl 0.545 0.705 0.807
Cl 0.470 0.812 0.127
Cl 0.349 0.495 0.205
Cl 0.169 0.849 0.052
Cl 0.630 0.482 0.282
Cl 0.583 0.613 0.584
Cl 0.444 0.319 0.639
Cl 0.297 0.654 0.470
Cl 0.719 0.270 0.735
Cl 0.692 0.358 0.025
Cl 0.589 0.071 0.072
Cl 0.392 0.454 0.897
Al has 4 Cl at 2.09–2.18 Å; Co has 4 Cl at 2.25–2.32 Å; Cu has 3 or 4 Cl at 2.20–2.48 Å; B has 4 Cl at 1.81–1.89 Å; P has 3 or 4 Cl at 1.92–2.03 Å; Cu–P contacts of 2.16 Å.
Volume 23.59 Å³/atom. Energy 0.0 meV/atom.

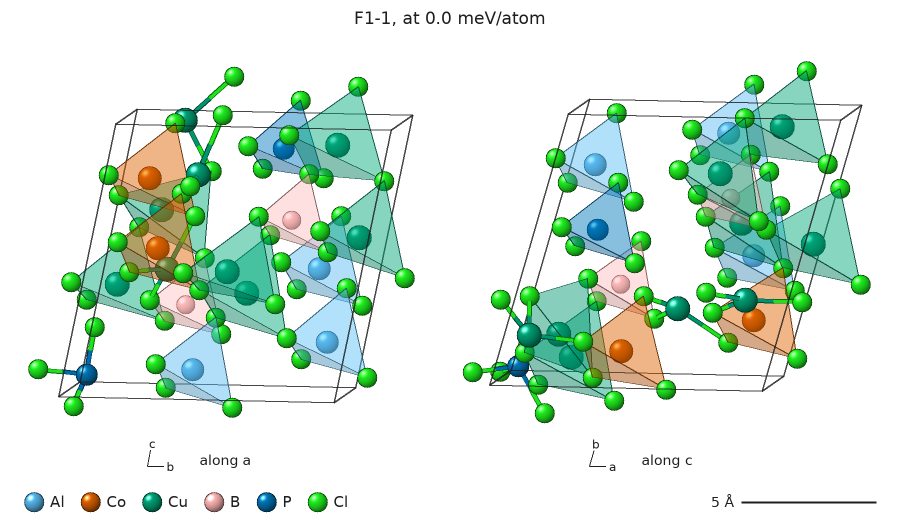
F1-1, at 0.0 meV/atom, seen along a (left) and along c (right), with its conventional cell outlined. Polyhedra are drawn round Al, Co, Cu, B and P where four to nine neighbours enclose it.

The special quasirandom structure of F1, relaxed:
P1; a 11.534, b 11.655, c 11.892, α 65.8, β 67.6, γ 68.9
Al 0.782 0.432 0.111
Al 0.001 0.993 0.011
Al 0.227 0.557 0.868
Co 0.660 0.644 0.661
Co 0.582 0.851 0.260
Cu 0.889 0.643 0.759
Cu 0.803 0.857 0.596
Cu 0.659 0.326 0.651
Cu 0.182 0.651 0.154
Cu 0.082 0.361 0.202
Cu 0.602 0.030 0.967
Cu 0.519 0.475 0.993
Cu 0.288 0.411 0.594
Cu 0.346 0.835 0.832
B 0.330 0.316 0.332
B 0.444 0.107 0.762
P 0.845 0.256 0.528
P 0.133 0.718 0.461
Cl 0.043 0.166 0.872
Cl 0.153 0.482 0.778
Cl 0.854 0.512 0.689
Cl 0.207 0.348 0.479
Cl 0.805 0.620 0.983
Cl 0.920 0.900 0.951
Cl 0.605 0.997 0.780
Cl 0.936 0.838 0.690
Cl 0.604 0.055 0.144
Cl 0.708 0.342 0.036
Cl 0.391 0.414 0.921
Cl 0.677 0.206 0.852
Cl 0.357 0.480 0.205
Cl 0.528 0.848 0.093
Cl 0.200 0.858 0.029
Cl 0.537 0.681 0.857
Cl 0.155 0.894 0.340
Cl 0.264 0.239 0.266
Cl 0.976 0.309 0.110
Cl 0.345 0.136 0.911
Cl 0.925 0.408 0.393
Cl 0.051 0.668 0.362
Cl 0.761 0.717 0.271
Cl 0.091 0.579 0.051
Cl 0.667 0.849 0.520
Cl 0.865 0.148 0.423
Cl 0.481 0.217 0.360
Cl 0.905 0.001 0.199
Cl 0.480 0.265 0.633
Cl 0.569 0.543 0.601
Cl 0.324 0.613 0.419
Cl 0.660 0.447 0.291
Cl 0.254 0.744 0.747
Cl 0.371 0.041 0.695
Cl 0.984 0.152 0.616
Cl 0.421 0.866 0.421
Al has 4 Cl at 2.10–2.30 Å; Co has 4 Cl at 2.11–2.34 Å; Cu has 2 to 4 Cl at 2.12–2.51 Å; B has 4 Cl at 1.78–1.94 Å; P has 3 Cl at 1.99–2.10 Å; Cu–P contacts of 2.18 Å.
Volume 24.23 Å³/atom. Energy +57.9 meV/atom.

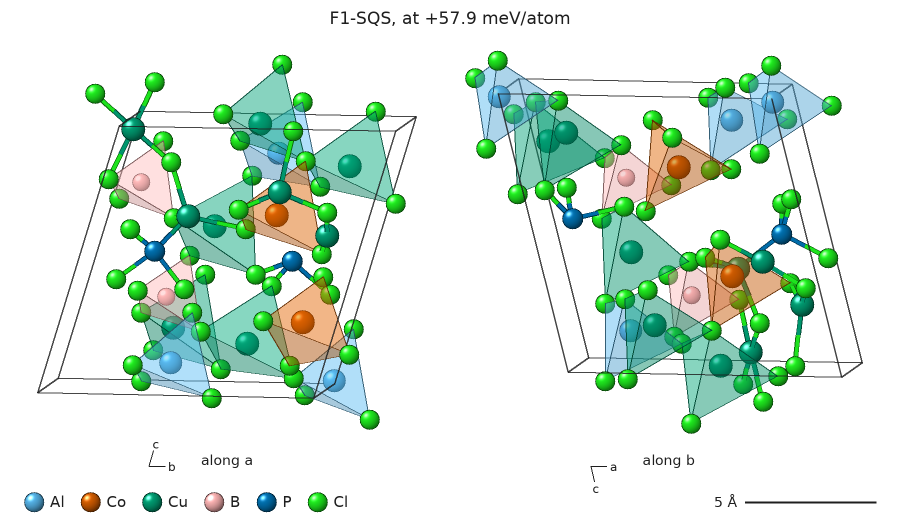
F1-SQS, at +57.9 meV/atom, seen along a (left) and along b (right), with its conventional cell outlined. Polyhedra are drawn round Al, Co, Cu and B where four to nine neighbours enclose it.

## Framework F2

Framework F2 was taken from state S109. In its cell of 54 atoms, B, Al, P and Co share sites, which gives 7560 arrangements. With the shared sites taken as alike it has space group P1, and 1 symmetry operations map the cell on itself. 641 distinct ones were relaxed. A lattice cluster expansion proposed most of them, by importance sampling, but every energy is the potential's own. In 168 the atoms left the framework as they relaxed.

At 300 K, kT = 0.02585 eV. For F2, the 10 largest terms g exp(−ΔE/kT), with ΔE in eV for the cell of 54 atoms above its lowest ordering, and g the number of arrangements that an ordering stands for:
1 × exp(−0.0000/0.02585) = 1
1 × exp(−0.2999/0.02585) = 9.174e-06
1 × exp(−0.3320/0.02585) = 2.642e-06
1 × exp(−0.3495/0.02585) = 1.343e-06
1 × exp(−0.3519/0.02585) = 1.227e-06
1 × exp(−0.3553/0.02585) = 1.076e-06
1 × exp(−0.3920/0.02585) = 2.6e-07
1 × exp(−0.3937/0.02585) = 2.437e-07
1 × exp(−0.3993/0.02585) = 1.961e-07
1 × exp(−0.4088/0.02585) = 1.355e-07
The other 631 orderings add 2.123e-07.
Z = 1, so F = −kT ln Z = 0.0000 eV for the cell, or 0.00 meV/atom. The mean ΔE is 0.0000 eV, so S = ln Z + ⟨ΔE⟩/kT = 0.000 + 0.000 = 0.000 k for the cell, against ln 7560 = 8.931 k for a random arrangement.

At 900 K, kT = 0.07756 eV. For F2, the 10 largest terms g exp(−ΔE/kT), with ΔE in eV for the cell of 54 atoms above its lowest ordering, and g the number of arrangements that an ordering stands for:
1 × exp(−0.0000/0.07756) = 1
1 × exp(−0.2999/0.07756) = 0.02093
1 × exp(−0.3320/0.07756) = 0.01382
1 × exp(−0.3495/0.07756) = 0.01103
1 × exp(−0.3519/0.07756) = 0.01071
1 × exp(−0.3553/0.07756) = 0.01025
1 × exp(−0.3920/0.07756) = 0.006382
1 × exp(−0.3937/0.07756) = 0.006246
1 × exp(−0.3993/0.07756) = 0.00581
1 × exp(−0.4088/0.07756) = 0.005136
The other 631 orderings add 0.02881.
Z = 1.119, so F = −kT ln Z = -0.0087 eV for the cell, or -0.16 meV/atom. The mean ΔE is 0.0416 eV, so S = ln Z + ⟨ΔE⟩/kT = 0.113 + 0.536 = 0.649 k for the cell, against ln 7560 = 8.931 k for a random arrangement.

For F2 against temperature: the mean energy and the free energy of the arrangements (meV/atom above the lowest state, without vibrations), their entropy and heat capacity (k per atom), the lowest ordering's share, and the Warren–Cowley parameters of nearest shared sites (B-Al, B-P, B-Co, Al-P, Al-Co, P-Co), which are negative where unlike neighbours are commoner than by chance. Where the atoms' sizes differ much, that shell can miss the longer bonds, and since the parameters are normalised by the overall composition they can then pass their usual bounds. An ordering's symmetry copies count as arrangements here. A random arrangement's entropy is 0.165 k per atom.
100 K: E +5.3, F +5.3, S 0.000, C 0.000, lowest 100%, α 1.00 1.00 -4.06 1.00 1.00 1.00
200 K: E +5.3, F +5.3, S 0.000, C 0.000, lowest 100%, α 1.00 1.00 -4.06 1.00 1.00 1.00
300 K: E +5.3, F +5.3, S 0.000, C 0.000, lowest 100%, α 1.00 1.00 -4.06 1.00 1.00 1.00
450 K: E +5.3, F +5.3, S 0.000, C 0.002, lowest 100%, α 1.00 1.00 -4.06 1.00 1.00 1.00
600 K: E +5.3, F +5.3, S 0.002, C 0.010, lowest 99%, α 1.00 1.00 -4.04 1.00 0.98 1.00
750 K: E +5.6, F +5.2, S 0.005, C 0.026, lowest 96%, α 1.00 1.00 -3.96 1.00 0.93 1.00
900 K: E +6.0, F +5.1, S 0.012, C 0.048, lowest 89%, α 1.00 1.00 -3.79 1.00 0.80 1.00
1050 K: E +6.8, F +4.9, S 0.021, C 0.069, lowest 80%, α 0.99 0.99 -3.53 1.00 0.59 0.99; 1.2% rests on samples worth 6 independent ones
1200 K: E +7.8, F +4.6, S 0.031, C 0.083, lowest 69%, α 0.99 0.98 -3.21 0.99 0.32 0.98; 2.7% rests on samples worth 8 independent ones
1500 K: E +10.1, F +3.5, S 0.051, C 0.091, lowest 48%, α 0.95 0.96 -2.58 0.98 -0.28 0.93; 7.7% rests on samples worth 14 independent ones
1800 K: E +12.4, F +2.0, S 0.067, C 0.083, lowest 32%, α 0.91 0.93 -2.08 0.95 -0.80 0.85; 14% rests on samples worth 20 independent ones

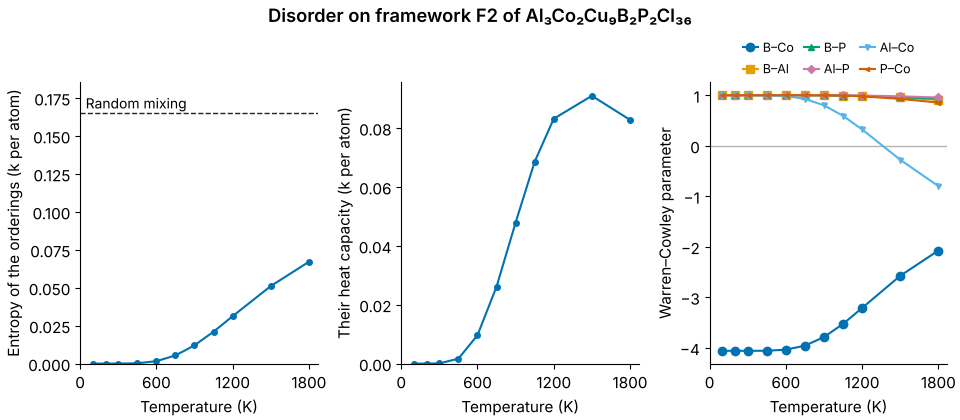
The orderings of framework F2 in equilibrium, without vibrations. Their entropy is 0.000 k per atom at 300 K and 0.012 at 900 K, against 0.165 for random mixing. A negative Warren–Cowley parameter means that unlike neighbours are commoner than by chance.

The lowest ordering of F2:
P1; a 11.492, b 11.610, c 12.016, α 65.4, β 67.2, γ 67.6
Al 0.283 0.597 0.939
Al 0.392 0.046 0.704
Al 0.836 0.841 0.817
Co 0.723 0.393 0.058
Co 0.823 0.337 0.341
Cu 0.099 0.946 0.784
Cu 0.076 0.383 0.018
Cu 0.675 0.169 0.629
Cu 0.235 0.395 0.536
Cu 0.562 0.696 0.895
Cu 0.745 0.355 0.801
Cu 0.908 0.539 0.708
Cu 0.996 0.252 0.620
Cu 0.119 0.463 0.289
B 0.504 0.487 0.504
B 0.076 0.722 0.386
P 0.186 0.180 0.088
P 0.619 0.927 0.274
Cl 0.971 0.451 0.200
Cl 0.175 0.110 0.275
Cl 0.383 0.145 0.012
Cl 0.139 0.043 0.066
Cl 0.157 0.778 0.971
Cl 0.312 0.456 0.117
Cl 0.469 0.621 0.806
Cl 0.199 0.527 0.856
Cl 0.267 0.228 0.735
Cl 0.428 0.914 0.882
Cl 0.574 0.073 0.564
Cl 0.311 0.961 0.634
Cl 0.397 0.641 0.526
Cl 0.530 0.366 0.659
Cl 0.668 0.519 0.392
Cl 0.449 0.418 0.425
Cl 0.493 0.090 0.296
Cl 0.652 0.812 0.436
Cl 0.781 0.963 0.154
Cl 0.549 0.845 0.213
Cl 0.585 0.580 0.092
Cl 0.773 0.239 0.243
Cl 0.922 0.421 0.915
Cl 0.638 0.288 0.997
Cl 0.698 0.026 0.832
Cl 0.849 0.725 0.001
Cl 0.759 0.753 0.738
Cl 0.022 0.860 0.687
Cl 0.825 0.469 0.610
Cl 0.964 0.131 0.825
Cl 0.175 0.286 0.454
Cl 0.883 0.182 0.512
Cl 0.971 0.876 0.409
Cl 0.097 0.598 0.555
Cl 0.238 0.724 0.283
Cl 0.990 0.657 0.330
Al has 4 Cl at 2.09–2.20 Å; Co has 4 Cl at 2.23–2.32 Å; Cu has 2 to 4 Cl at 2.15–2.65 Å; B has 4 Cl at 1.80–1.98 Å; P has 3 or 4 Cl at 1.93–2.03 Å; Cu–P contacts of 2.18 Å.
Volume 24.03 Å³/atom. Energy +5.3 meV/atom.

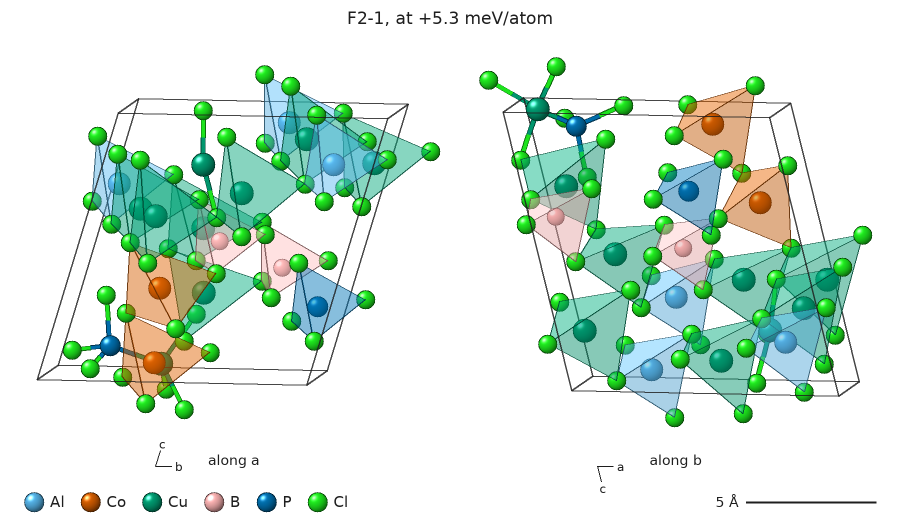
F2-1, at +5.3 meV/atom, seen along a (left) and along b (right), with its conventional cell outlined. Polyhedra are drawn round Al, Co, Cu, B and P where four to nine neighbours enclose it.

The special quasirandom structure of F2, relaxed:
P1; a 11.202, b 11.969, c 12.618, α 73.4, β 66.7, γ 62.7
Al 0.854 0.802 0.858
Al 0.983 0.175 0.365
Al 0.309 0.300 0.838
Co 0.695 0.369 0.075
Co 0.967 0.247 0.635
Cu 0.971 0.087 0.109
Cu 0.488 0.015 0.981
Cu 0.125 0.633 0.646
Cu 0.393 0.524 0.183
Cu 0.753 0.836 0.566
Cu 0.655 0.558 0.597
Cu 0.584 0.661 0.862
Cu 0.132 0.709 0.105
Cu 0.491 0.458 0.897
B 0.089 0.682 0.387
B 0.429 0.013 0.717
P 0.541 0.550 0.494
P 0.510 0.957 0.282
Cl 0.289 0.204 0.010
Cl 0.016 0.337 0.264
Cl 0.161 0.013 0.390
Cl 0.859 0.125 0.306
Cl 0.715 0.933 0.205
Cl 0.416 0.144 0.235
Cl 0.684 0.737 0.494
Cl 0.484 0.884 0.160
Cl 0.262 0.693 0.293
Cl 0.974 0.834 0.445
Cl 0.116 0.553 0.511
Cl 0.016 0.644 0.301
Cl 0.637 0.573 0.322
Cl 0.360 0.710 0.513
Cl 0.508 0.315 0.768
Cl 0.466 0.421 0.508
Cl 0.151 0.261 0.505
Cl 0.811 0.436 0.697
Cl 0.984 0.110 0.783
Cl 0.836 0.223 0.542
Cl 0.597 0.031 0.636
Cl 0.286 0.194 0.735
Cl 0.420 0.930 0.866
Cl 0.368 0.957 0.642
Cl 0.049 0.808 0.730
Cl 0.714 0.997 0.875
Cl 0.785 0.720 0.768
Cl 0.876 0.693 0.016
Cl 0.453 0.640 0.781
Cl 0.073 0.909 0.034
Cl 0.293 0.517 0.058
Cl 0.142 0.479 0.824
Cl 0.931 0.288 0.018
Cl 0.598 0.591 0.044
Cl 0.548 0.345 0.254
Cl 0.633 0.285 0.973
Al has 4 Cl at 2.09–2.23 Å; Co has 4 Cl at 2.10–2.35 Å; Cu has 3 or 4 Cl at 2.18–2.60 Å; B has 4 Cl at 1.76–2.03 Å; P has 3 Cl at 2.01–2.13 Å; Cu–P contacts of 2.19 Å.
Volume 25.36 Å³/atom. Energy +71.2 meV/atom.

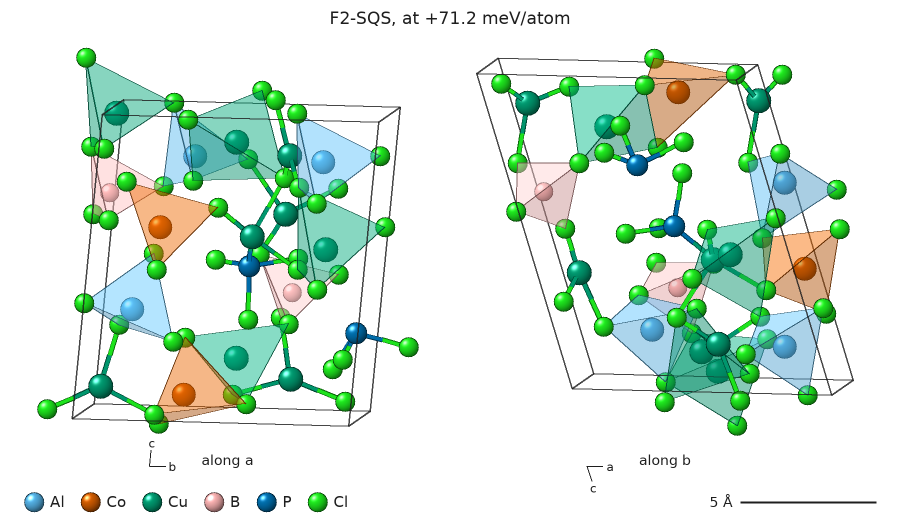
F2-SQS, at +71.2 meV/atom, seen along a (left) and along b (right), with its conventional cell outlined. Polyhedra are drawn round Al, Co, Cu and B where four to nine neighbours enclose it.

## Framework F3

Framework F3 was taken from state S118. In its cell of 54 atoms, B, Al, P and Co share sites, which gives 7560 arrangements. With the shared sites taken as alike it has space group P1, and 1 symmetry operations map the cell on itself. 615 distinct ones were relaxed. A lattice cluster expansion proposed most of them, by importance sampling, but every energy is the potential's own. In 199 the atoms left the framework as they relaxed.

At 300 K, kT = 0.02585 eV. For F3, the 10 largest terms g exp(−ΔE/kT), with ΔE in eV for the cell of 54 atoms above its lowest ordering, and g the number of arrangements that an ordering stands for:
1 × exp(−0.0000/0.02585) = 1
1 × exp(−0.0038/0.02585) = 0.864
1 × exp(−0.0451/0.02585) = 0.1748
1 × exp(−0.0475/0.02585) = 0.1594
1 × exp(−0.0722/0.02585) = 0.06125
1 × exp(−0.0755/0.02585) = 0.05381
1 × exp(−0.1000/0.02585) = 0.02093
1 × exp(−0.1048/0.02585) = 0.01738
1 × exp(−0.1185/0.02585) = 0.0102
1 × exp(−0.1242/0.02585) = 0.008195
The other 605 orderings add 2.232e-05.
Z = 2.37, so F = −kT ln Z = -0.0223 eV for the cell, or -0.41 meV/atom. The mean ΔE is 0.0141 eV, so S = ln Z + ⟨ΔE⟩/kT = 0.863 + 0.544 = 1.407 k for the cell, against ln 7560 = 8.931 k for a random arrangement.

At 900 K, kT = 0.07756 eV. For F3, the 10 largest terms g exp(−ΔE/kT), with ΔE in eV for the cell of 54 atoms above its lowest ordering, and g the number of arrangements that an ordering stands for:
1 × exp(−0.0000/0.07756) = 1
1 × exp(−0.0038/0.07756) = 0.9524
1 × exp(−0.0451/0.07756) = 0.5591
1 × exp(−0.0475/0.07756) = 0.5423
1 × exp(−0.0722/0.07756) = 0.3942
1 × exp(−0.0755/0.07756) = 0.3775
1 × exp(−0.1000/0.07756) = 0.2756
1 × exp(−0.1048/0.07756) = 0.259
1 × exp(−0.1185/0.07756) = 0.2169
1 × exp(−0.1242/0.07756) = 0.2016
The other 605 orderings add 0.1434.
Z = 4.922, so F = −kT ln Z = -0.1236 eV for the cell, or -2.29 meV/atom. The mean ΔE is 0.0553 eV, so S = ln Z + ⟨ΔE⟩/kT = 1.594 + 0.713 = 2.306 k for the cell, against ln 7560 = 8.931 k for a random arrangement.

For F3 against temperature: the mean energy and the free energy of the arrangements (meV/atom above the lowest state, without vibrations), their entropy and heat capacity (k per atom), the lowest ordering's share, and the Warren–Cowley parameters of nearest shared sites (B-Al, B-P, B-Co, Al-P, Al-Co, P-Co), which are negative where unlike neighbours are commoner than by chance. Where the atoms' sizes differ much, that shell can miss the longer bonds, and since the parameters are normalised by the overall composition they can then pass their usual bounds. An ordering's symmetry copies count as arrangements here. A random arrangement's entropy is 0.165 k per atom.
100 K: E +5.5, F +5.3, S 0.013, C 0.004, lowest 60%, α 1.00 1.00 -4.06 1.00 1.00 1.00
200 K: E +5.5, F +5.2, S 0.019, C 0.015, lowest 51%, α 1.00 1.00 -3.97 1.00 0.94 1.00
300 K: E +5.7, F +5.0, S 0.026, C 0.018, lowest 42%, α 1.00 1.00 -3.70 1.00 0.76 1.00
450 K: E +5.9, F +4.6, S 0.033, C 0.015, lowest 33%, α 1.00 1.00 -3.18 1.00 0.41 1.00
600 K: E +6.1, F +4.2, S 0.037, C 0.013, lowest 27%, α 1.00 1.00 -2.77 1.00 0.12 1.00
750 K: E +6.3, F +3.7, S 0.040, C 0.014, lowest 23%, α 1.00 1.00 -2.46 1.00 -0.10 1.00
900 K: E +6.4, F +3.1, S 0.043, C 0.016, lowest 20%, α 1.00 1.00 -2.25 1.00 -0.29 1.00
1050 K: E +6.7, F +2.6, S 0.046, C 0.020, lowest 18%, α 1.00 1.00 -2.10 1.00 -0.45 1.00
1200 K: E +7.0, F +2.0, S 0.049, C 0.026, lowest 16%, α 0.99 1.00 -2.00 1.00 -0.59 1.00; 1.8% rests on samples worth 5 independent ones
1500 K: E +7.8, F +0.6, S 0.056, C 0.037, lowest 13%, α 0.97 1.00 -1.87 1.00 -0.84 0.99; 4.6% rests on samples worth 9 independent ones
1800 K: E +8.9, F -0.9, S 0.063, C 0.046, lowest 11%, α 0.92 0.99 -1.80 0.99 -1.04 0.97; 8.7% rests on samples worth 14 independent ones

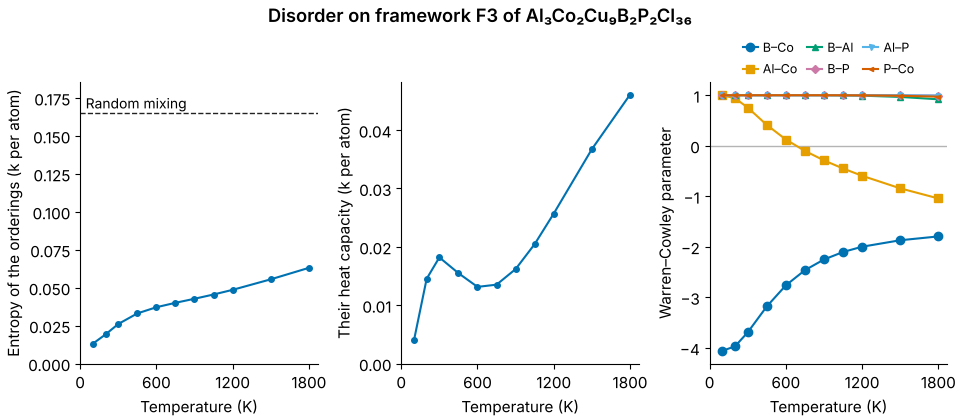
The orderings of framework F3 in equilibrium, without vibrations. Their entropy is 0.026 k per atom at 300 K and 0.043 at 900 K, against 0.165 for random mixing. A negative Warren–Cowley parameter means that unlike neighbours are commoner than by chance.

The lowest ordering of F3:
P1; a 11.584, b 11.642, c 12.010, α 67.0, β 65.1, γ 66.2
Al 0.349 0.342 0.297
Al 0.436 0.119 0.757
Al 0.565 0.896 0.186
Co 0.895 0.236 0.513
Co 0.815 0.367 0.780
Cu 0.780 0.938 0.585
Cu 0.694 0.556 0.944
Cu 0.726 0.562 0.378
Cu 0.168 0.196 0.625
Cu 0.234 0.057 0.363
Cu 0.068 0.190 0.986
Cu 0.424 0.632 0.278
Cu 0.865 0.486 0.059
Cu 0.610 0.285 0.421
B 0.109 0.791 0.438
B 0.656 0.687 0.634
P 0.022 0.011 0.034
P 0.220 0.573 0.873
Cl 0.874 0.984 0.197
Cl 0.810 0.139 0.445
Cl 0.683 0.843 0.520
Cl 0.533 0.205 0.321
Cl 0.995 0.817 0.598
Cl 0.957 0.989 0.912
Cl 0.799 0.677 0.938
Cl 0.622 0.986 0.778
Cl 0.100 0.587 0.041
Cl 0.047 0.713 0.381
Cl 0.930 0.428 0.391
Cl 0.749 0.758 0.213
Cl 0.220 0.384 0.475
Cl 0.150 0.508 0.797
Cl 0.027 0.308 0.785
Cl 0.825 0.574 0.644
Cl 0.305 0.157 0.937
Cl 0.264 0.264 0.225
Cl 0.130 0.949 0.320
Cl 0.986 0.300 0.134
Cl 0.442 0.920 0.374
Cl 0.348 0.037 0.692
Cl 0.238 0.744 0.767
Cl 0.086 0.092 0.562
Cl 0.547 0.709 0.793
Cl 0.466 0.823 0.122
Cl 0.369 0.530 0.170
Cl 0.170 0.843 0.055
Cl 0.625 0.489 0.299
Cl 0.583 0.616 0.575
Cl 0.458 0.304 0.628
Cl 0.272 0.684 0.465
Cl 0.749 0.256 0.711
Cl 0.666 0.371 0.974
Cl 0.597 0.072 0.055
Cl 0.391 0.456 0.887
Al has 4 Cl at 2.10–2.17 Å; Co has 4 Cl at 2.24–2.34 Å; Cu has 2 to 4 Cl at 2.14–2.45 Å; B has 4 Cl at 1.80–1.89 Å; P has 3 or 4 Cl at 1.93–2.03 Å; Cu–P contacts of 2.17 Å.
Volume 23.98 Å³/atom. Energy +5.4 meV/atom.

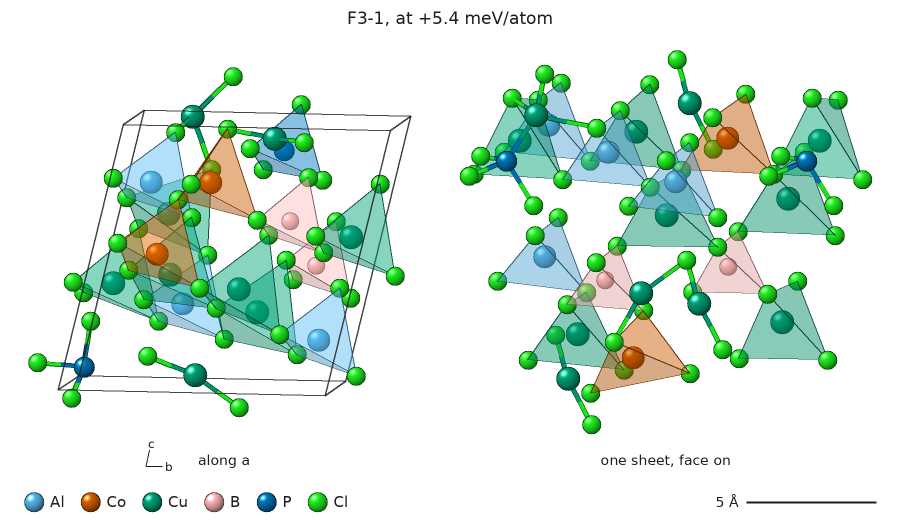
F3-1, at +5.4 meV/atom, seen along a (left) and as one sheet, face on (right), with its conventional cell outlined. Polyhedra are drawn round Al, Co, Cu, B and P where four to nine neighbours enclose it.

The special quasirandom structure of F3, relaxed:
P1; a 11.510, b 11.516, c 11.952, α 68.2, β 66.2, γ 66.9
Al 0.350 0.336 0.289
Al 0.223 0.568 0.871
Al 0.821 0.373 0.779
Co 0.441 0.132 0.751
Co 0.885 0.234 0.520
Cu 0.781 0.952 0.595
Cu 0.707 0.593 0.936
Cu 0.719 0.558 0.393
Cu 0.218 0.170 0.591
Cu 0.182 0.086 0.363
Cu 0.096 0.177 0.988
Cu 0.409 0.617 0.284
Cu 0.936 0.520 0.016
Cu 0.595 0.304 0.427
B 0.103 0.784 0.438
B 0.649 0.692 0.644
P 0.582 0.842 0.191
P 0.025 0.011 0.029
Cl 0.873 0.005 0.191
Cl 0.802 0.149 0.437
Cl 0.685 0.839 0.530
Cl 0.538 0.211 0.310
Cl 0.993 0.818 0.593
Cl 0.948 0.990 0.914
Cl 0.807 0.711 0.947
Cl 0.641 0.001 0.778
Cl 0.081 0.573 0.064
Cl 0.037 0.709 0.378
Cl 0.924 0.424 0.402
Cl 0.765 0.757 0.244
Cl 0.214 0.374 0.465
Cl 0.121 0.499 0.804
Cl 0.021 0.285 0.771
Cl 0.830 0.569 0.654
Cl 0.310 0.153 0.949
Cl 0.277 0.241 0.216
Cl 0.131 0.940 0.315
Cl 0.956 0.316 0.114
Cl 0.458 0.886 0.355
Cl 0.359 0.023 0.690
Cl 0.233 0.758 0.764
Cl 0.073 0.088 0.568
Cl 0.556 0.712 0.804
Cl 0.445 0.821 0.120
Cl 0.367 0.523 0.164
Cl 0.158 0.836 0.059
Cl 0.624 0.505 0.289
Cl 0.579 0.614 0.590
Cl 0.452 0.330 0.617
Cl 0.264 0.674 0.465
Cl 0.739 0.276 0.719
Cl 0.699 0.391 0.966
Cl 0.608 0.012 0.076
Cl 0.405 0.437 0.893
Al has 4 Cl at 2.10–2.23 Å; Co has 4 Cl at 2.22–2.39 Å; Cu has 2 to 4 Cl at 2.15–2.59 Å; B has 4 Cl at 1.80–2.03 Å; P has 3 or 4 Cl at 1.98–2.19 Å; Cu–P contacts of 2.18 Å.
Volume 23.89 Å³/atom. Energy +58.0 meV/atom.

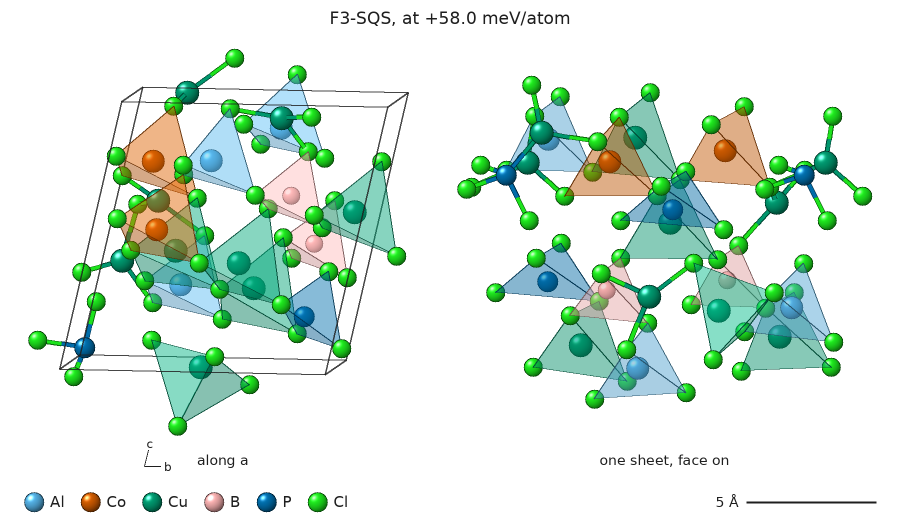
F3-SQS, at +58.0 meV/atom, seen along a (left) and as one sheet, face on (right), with its conventional cell outlined. Polyhedra are drawn round Al, Co, Cu, B and P where four to nine neighbours enclose it.

## Competing phases

209 phases of these elements were relaxed in the same potential. They are known or predicted structures, some with an element swapped. The lowest mixture of them with the composition Al3Co2Cu9B2P2Cl36, by shares of the atoms, with formation energies in eV per atom:
0.1111 of CoCl2 (P-3m1), -1.0011
0.0741 of BCl3 (P63/m), -1.0329
0.2222 of AlCuCl4 (P-42c), -1.3741
0.1852 of AlPCl8 (Pbcm), -1.1391
0.1481 of BPCl6 (Pnma), -0.8842
0.2593 of CuCl (F-43m), -0.5948
The mixture's formation energy is -0.9892 and that of the lowest state of Al3Co2Cu9B2P2Cl36 is -0.9636 eV per atom, so the crystal lies 25.7 meV/atom above the mixture at 0 K, without zero-point energy. At 0 K in this potential, Al3Co2Cu9B2P2Cl36 is unstable against decomposition into CoCl2, BCl3, AlCuCl4, AlPCl8, BPCl6 and CuCl. A competing phase that the list lacks would raise that height.

Other phases, with the space group that each started in, its formation energy in eV per atom and its height in meV per atom above that mixture's plane:
CoCl2 (R-3m) -1.001, 0
CuCl (P63mc) -0.595, 0
AlCuCl4 (Pna21) -1.372, +2
CuCl2 (C2/m) -0.626, +2
BPCl8 (Pbcm) -0.834, +13
CuPCl4 (P21/c) -0.675, +13
Cu13Cl15 (Cm) -0.587, +15
Cu3Cl4 (I-42m) -0.590, +19
Cu5Cl7 (P-1) -0.591, +20
CoCu2Cl4 (I-42m) -0.747, +22
PCl3 (P212121) -0.710, +26
CoCu2Cl4 (Cmmm) -0.741, +28
PCl3 (Pnma) -0.707, +28
PCl3 (P63) -0.698, +37
Al2CoCl8 (C2/c) -1.514, +41
Cu16Cl19 (Cm) -0.562, +41
AlCl3 (C2/m) -1.722, +42
CoCl2 (P-3m1) -0.959, +42
Al2CuCl8 (P21/c) -1.409, +45
Al2CoCl8 (C2/c) -1.510, +46
AlCu2Cl6 (C2/c) -1.074, +52
CuCl (I4/m) -0.536, +58
Cu2Cl3 (Imm2) -0.547, +68
Cu2Cl3 (R-3c) -0.541, +74
Co2CuCl6 (C2/c) -0.790, +87
AlCl3 (P-1) -1.671, +93
AlCl3 (P21/c) -1.668, +96
PCl5 (C2/m) -0.622, +100
PCl5 (P4/n) -0.620, +102
Co2Cu2Cl7 (C2/c) -0.721, +104
AlCoCl6 (C2) -1.228, +117
PCl5 (Pbcm) -0.592, +131
CoPCl8 (Pbcm) -0.663, +141
CuPCl8 (Imma) -0.537, +155
PCl2 (P-1) -0.586, +162
AlCl4 (C2/m) -1.358, +193
CoCl3 (C2/m) -0.730, +195
CoCl3 (P312) -0.729, +196
CoCl3 (Fddd) -0.727, +198
CuPCl (C2/m) -0.412, +268
PCl7 (P-421m) -0.443, +273
PCl7 (Pnma) -0.443, +274
P2Cl13 (P-1) -0.393, +324
BCl2 (Pbca) -0.808, +336
B2Cl13 (P-1) -0.452, +424
Cu (Fm-3m) 0.000, +492
Cu (P63/mmc) 0.003, +496
Cu (P63/mmc) 0.008, +500
CoP3 (Im-3) -0.533, +506
Cu3P (P63cm) -0.065, +517
Cu3P (I-43d) -0.063, +518
Cu3P (P-3c1) -0.063, +518
Cu8P (I4/mmm) -0.002, +530
CoP2 (P21/c) -0.563, +540
Cu5P2 (Ibam) -0.053, +542
Cu2P (Fm-3m) -0.065, +547
Cu3P (P-3m1) -0.030, +552
CoP2 (Pnnm) -0.531, +572
CuP2 (P21/c) -0.154, +576
Cu3P15Cl2 (P21/c) -0.179, +602
Cu2P3 (C2/m) -0.067, +640
Cu2P7 (C2/m) -0.127, +643
CoP (Pnma) -0.586, +644
Cu3P11 (Cm) -0.108, +665
AlCu19 (P4/mmm) -0.035, +681
CoP (Cmc21) -0.534, +696
Cl2 (Cmce) 0.000, +697
Co6CuP4 (P-6m2) -0.522, +709
CoP (Pnma) -0.507, +722
AlCu15 (P4/mmm) -0.044, +728
Co4P3 (Pnma) -0.551, +733
CoP (P63/mmc) -0.486, +744
CuP10 (P-1) -0.057, +760
Cl2 (P42/ncm) 0.080, +777
BCl (P1) -0.591, +778
Co3P2 (P-4m2) -0.507, +798
Co12P7 (P-6) -0.528, +802
Co2P (Fm-3m) -0.549, +807
CuP15 (P-1) -0.013, +814
Co2P (Pnma) -0.536, +820
Co2P (P-62m) -0.518, +838
Co2P (P-62m) -0.515, +841
P (Cmce) 0.000, +850
BCl (P212121) -0.518, +851
P (P2/c) 0.006, +856
P (P-1) 0.009, +860
AlCu8 (I4/mmm) -0.079, +910
BP (F-43m) -0.502, +944
Co12P5 (I4/m) -0.433, +953
BP (P63mc) -0.488, +957
P (Pmna) 0.109, +960
AlCu7 (Fm-3m) -0.088, +963
Co3P (I-4) -0.357, +1062
CoCu (P3m1) 0.036, +1087
AlCu5 (P-62m) -0.125, +1113
Al3Cu13 (Amm2) -0.115, +1216
AlCu4 (P21/m) -0.147, +1239
AlCu4 (C2/m) -0.146, +1240
Co5B2P (I4/mcm) -0.346, +1275
AlCu4 (P213) -0.110, +1276
Co6BP (C2) -0.243, +1325
Al4Cu15 (P4/mmm) -0.085, +1348
Al3Cu10 (P63/m) -0.171, +1353
AlCu3 (Pmmn) -0.183, +1426
AlCu3 (I4/mmm) -0.181, +1429
AlCu3 (P63/mmc) -0.180, +1430
AlCu3 (Fm-3m) -0.168, +1442
CoB (Pnma) -0.360, +1464
CoB (Cmcm) -0.343, +1482
CoB (I41/amd) -0.333, +1491
Al3Cu8 (C2/m) -0.185, +1526
Co2B (I4/mcm) -0.224, +1528
Co8Cu (I4/mmm) 0.051, +1535
Al3Cu8 (R-3c) -0.174, +1538
B6P (R-3m) -0.318, +1552
Co3B (Pnma) -0.158, +1559
Co4B3 (C2/c) -0.235, +1559
Co4B3 (Pnma) -0.234, +1560
Co3B (I-4) -0.152, +1565
Co7B3 (P63mc) -0.173, +1565
Co23B6 (Fm-3m) -0.128, +1570
Co (P-3m1) 0.000, +1609
Co (P63/mmc) 0.000, +1609
Co4B (Pm) -0.084, +1611
Co (P63/mmc) 0.003, +1612
Co (Fm-3m) 0.009, +1618
Al2Cu5 (C2/c) -0.127, +1642
Al3Cu7 (P-1) -0.190, +1644
Al4Cu9 (P-43m) -0.202, +1666
AlCu2 (Cmcm) -0.199, +1783
AlCu2 (I4/mmm) -0.197, +1786
AlCu2 (Immm) -0.197, +1786
Al3Co20B6 (Fm-3m) -0.258, +1787
Co5B16 (Pmma) -0.114, +1823
AlCo8 (I4/mmm) -0.085, +1896
Al3Cu5 (Cmmm) -0.195, +1974
B (R-3m) 0.000, +2040
B (Pnnm) 0.027, +2067
B (R-3m) 0.051, +2091
Al2Cu3 (C2/m) -0.165, +2116
Al7Cu10 (C2/m) -0.195, +2138
AlP (F-43m) -0.765, +2142
AlP (P63mc) -0.759, +2148
AlCo2B2 (Cmmm) -0.300, +2152
B (P42/nnm) 0.135, +2175
AlCo3 (Fm-3m) -0.235, +2213
Al3Cu4 (R-3) -0.176, +2232
Al3B28 (P1) -0.036, +2287
Al2Co3B2 (Cmmm) -0.382, +2308
Al9Cu11 (P2/m) -0.194, +2310
Al9Cu11 (C2/m) -0.193, +2312
Al3Co5 (Cmmm) -0.392, +2474
AlCu (C2/m) -0.201, +2527
AlCu (P21/m) -0.144, +2583
Al3CoCu2 (P4/mmm) -0.323, +2590
Al4CoCu3 (P4/mmm) -0.275, +2592
AlCu (Pm-3m) -0.126, +2602
Al2CoCu (P4/mmm) -0.400, +2607
Al2CoCu (Cmme) -0.390, +2617
Al3Co2Cu (P4/mmm) -0.466, +2633
Al4Co3Cu (P4/mmm) -0.499, +2647
Al5Co4Cu (P4/mmm) -0.519, +2655
Al6Co5Cu (Cmmm) -0.510, +2682
AlCo (Pm-3m) -0.598, +2688
Al6Cu5 (Immm) -0.136, +2795
Al23B50 (P-1) -0.068, +2893
Al6Co5 (Immm) -0.526, +2912
AlB2 (P6/mmm) -0.065, +2950
Al6CoCu3 (P3m1) -0.285, +3001
Al3CoCu (P3m1) -0.378, +3020
Al3Cu2 (P-3m1) -0.142, +3033
Al4Co3 (R-3m) -0.462, +3063
Al3Co2 (I4/mmm) -0.470, +3151
Al3Co2 (P-3m1) -0.418, +3203
Al12Co7 (P-1) -0.453, +3274
Al2Cu (Fm-3m) -0.155, +3318
Al2Cu (I4/mcm) -0.140, +3332
Al2Co (Fd-3m) -0.439, +3406
Al2Co (Fddd) -0.403, +3442
Al7CoCu2 (P4/mnc) -0.263, +3470
Al12Co4Cu (C2/m) -0.404, +3507
Al5Co2 (P63/mmc) -0.443, +3562
Al11Co4 (P-1) -0.357, +3711
Al3Co (Pnma) -0.393, +3731
Al3Co (P63/mmc) -0.392, +3732
Al3Co (P42/mnm) -0.377, +3748
Al19Co6 (C2/m) -0.382, +3776
Al13Co4 (Pnnm) -0.382, +3792
Al10Co3 (P63/mmc) -0.358, +3830
Al9Co2 (P21/c) -0.320, +4033
Al5Co (I4/mcm) -0.268, +4136
Al5Cu (P4/mmm) -0.046, +4172
Al6Co (Cmcm) -0.185, +4299
Al (Fm-3m) 0.000, +4963
Al (P63/mmc) 0.014, +4977
Al (P63/mmc) 0.035, +4998
Al (Im-3m) 0.105, +5068

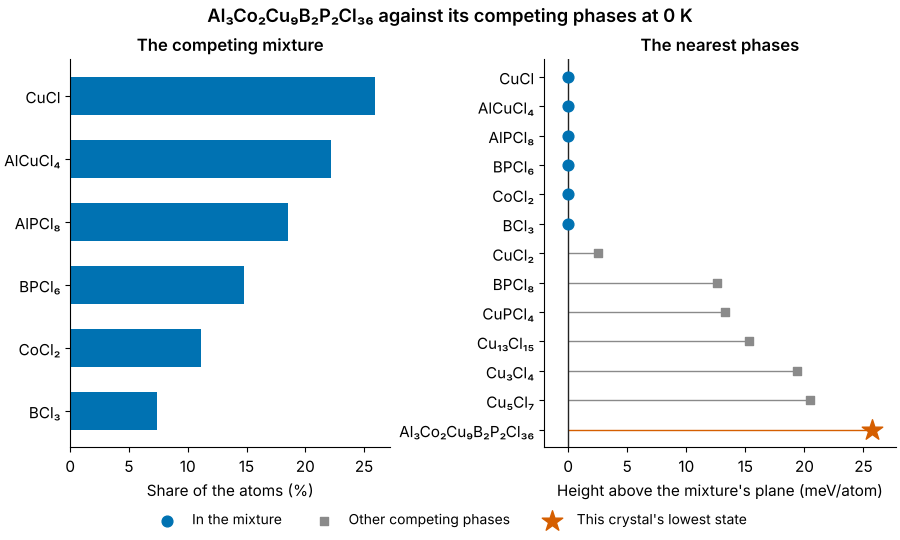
At 0 K the lowest state of Al3Co2Cu9B2P2Cl36 lies 25.7 meV/atom above the lowest mixture of the competing phases that were tried, which by shares of the atoms is 26% CuCl, 22% AlCuCl4, 19% AlPCl8, 15% BPCl6, 11% CoCl2 and 7.4% BCl3. On the right, the lowest form of each nearby phase is set against a plane through the mixture's energies.

## The polymorphs against temperature

A polymorph is one ordered structure, or one framework with all its orderings, and states of nearly the same structure count as one. Its free energy is its static energy, with the free energy of its own orderings if it has any, plus harmonic vibrations, which for a framework are interpolated between those of up to three orderings. The symmetry copies of a framework's lowest ordering don't count as entropy in it, though some may remain where its symmetry wasn't found. Polymorphs don't mix: at each temperature the crystal takes the one of lowest free energy. The harmonic estimate flatters floppy frameworks, above all when hot, and knows nothing of melting. Orderings are worked out for only a few frameworks at most, so any other polymorph has no entropy of mixing, and its free energy is an upper bound.

The polymorphs in order of free energy at 300 K, with the space group (at a tolerance of its own, so it can differ from the other tables') and the volume in Å³/atom of the lowest state, and the energy in meV per atom above the products: static, and then the free energy at 100, 300, 600 and 900 K:
F1, P1, 23.59: +25.7; +26.4, +32.8, +64.7, +113.5 (orderings of one framework)
F2, P1, 24.03: +31.0; +30.9, +36.0, +66.8, +114.8 (orderings of one framework)
S166, P1, 24.48: +32.4; +32.6, +37.8, +69.0, +117.5
F3, P1, 23.98: +31.1; +31.8, +37.8, +69.5, +118.4 (orderings of one framework)
S476, P1, 25.14: +36.8; +35.8, +38.8, +66.2, +111.0 (soft modes, so its free energy is rough)
S1177, P1, 26.60: +42.6; +40.2, +39.5, +61.7, +101.4 (soft modes, so its free energy is rough)
S739, P1, 25.82: +39.0; +37.6, +39.6, +65.7, +109.3 (soft modes, so its free energy is rough)
S399, P1, 24.46: +35.9; +35.5, +39.7, +69.0, +115.8
S844, P1, 25.63: +39.9; +38.3, +39.7, +64.9, +107.5 (soft modes, so its free energy is rough)
S418, P1, 24.13: +36.1; +35.6, +39.7, +69.0, +115.6
S419, P1, 25.05: +36.1; +35.7, +39.8, +68.9, +115.6
S647, P1, 25.31: +38.4; +37.4, +39.8, +66.6, +110.8 (soft modes, so its free energy is rough)
S186, P1, 24.04: +33.0; +33.6, +40.1, +73.1, +123.5
S483, P1, 24.99: +36.9; +36.5, +40.5, +69.6, +116.1
S369, P1, 25.00: +35.5; +35.9, +41.6, +73.4, +122.6
S356, P1, 23.82: +35.4; +35.8, +41.9, +74.2, +123.9
S1588, P1, 25.23: +45.0; +42.9, +43.1, +66.5, +107.4 (soft modes, so its free energy is rough)
S1471, P1, 26.08: +44.3; +42.6, +43.5, +68.1, +110.2 (soft modes, so its free energy is rough)
S1808, P1, 26.87: +46.4; +44.3, +43.7, +66.2, +106.1 (soft modes, so its free energy is rough)
S1978, P1, 26.71: +47.5; +44.9, +44.2, +66.2, +105.7 (soft modes, so its free energy is rough)
S2029, P1, 25.55: +47.9; +45.3, +44.5, +66.3, +105.7 (soft modes, so its free energy is rough)
S1755, P1, 25.43: +46.1; +44.1, +44.8, +68.8, +110.2 (soft modes, so its free energy is rough)
S2412, P1, 27.05: +51.0; +48.5, +47.5, +69.3, +108.6 (soft modes, so its free energy is rough)
S2484, P1, 26.42: +51.7; +48.9, +47.7, +69.0, +107.8 (soft modes, so its free energy is rough)
S2641, P1, 26.36: +53.7; +50.7, +49.0, +69.6, +107.7 (soft modes, so its free energy is rough)
S2437, P1, 23.93: +51.2; +50.2, +55.0, +85.0, +132.3
S2779, P1, 24.48: +56.8; +55.4, +57.2, +83.0, +126.2 (vibrations borrowed from the most alike state; soft modes, so its free energy is rough)

Would Al3Co2Cu9B2P2Cl36 split into other compounds? At each temperature in K, its lowest polymorph, that polymorph's free energy in meV per atom above the products', so that it splits where this is positive, and the reaction:
0 (static): S1, +25.7; Al3Co2Cu9B2P2Cl36 → 2 CoCl2 + BCl3 + 2 AlCuCl4 + AlPCl8 + BPCl6 + 7 CuCl
100: F1, +26.4; Al3Co2Cu9B2P2Cl36 → BPCl6 + BCl3 + AlPCl8 + 7 CuCl + 2 CoCl2 + 2 AlCuCl4
200: F1, +27.3; Al3Co2Cu9B2P2Cl36 → BPCl6 + BCl3 + AlPCl8 + 7 CuCl + 2 CoCl2 + 2 AlCuCl4
300: F1, +32.8; Al3Co2Cu9B2P2Cl36 → AlPCl8 + 7 CuCl + 2 CoCl2 + 2 AlCuCl4 + 2 BCl3 (gas) + PCl3 (gas)
450: F1, +47.7; Al3Co2Cu9B2P2Cl36 → AlPCl8 + 7 CuCl + 2 CoCl2 + 2 AlCuCl4 + 2 BCl3 (gas) + PCl3 (gas)
600: S1177, +61.7; Al3Co2Cu9B2P2Cl36 → 2 CuCl2 + 4 CuCl + 2 CoCl2 + 3 AlCuCl4 + 2 BCl3 (gas) + 2 PCl3 (gas)
750: S1177, +78.7; 2 Al3Co2Cu9B2P2Cl36 → 4 CuCl2 + 14 CuCl + 4 CoCl2 + 4 BCl3 (gas) + 4 PCl3 (gas) + 3 Al2Cl6 (gas)
900: S1177, +101.4; Al3Co2Cu9B2P2Cl36 → 9 CuCl + 2 CoCl2 + 2 BCl3 (gas) + Cl2 (gas) + 2 PCl3 (gas) + 3 AlCl3 (gas)

In this potential, at 100 and 200 K Al3Co2Cu9B2P2Cl36 is unstable, and would split into AlCuCl4, AlPCl8, BCl3, BPCl6, CoCl2 and CuCl; at 300 and 450 K it is unstable, and would split into AlCuCl4, AlPCl8, CoCl2, CuCl, BCl3 gas and PCl3 gas; at 600 K it is unstable, and would split into AlCuCl4, CoCl2, CuCl, CuCl2, BCl3 gas and PCl3 gas; at 750 K it is unstable, and would split into CoCl2, CuCl, CuCl2, Al2Cl6 gas, BCl3 gas and PCl3 gas; at 900 K it is unstable, and would split into CoCl2, CuCl, AlCl3 gas, BCl3 gas, Cl2 gas and PCl3 gas. The products are the lowest mixture of the competing phases at each temperature, as ordered harmonic solids or ideal gases at 1 bar. There are no liquids, so a temperature at which a gas appears is rough. They form no solid solutions, which flatters a hot crystal. Nothing here says how fast it would split. Among the products at 0 K, AlPCl8 and BPCl6 came from a known structure with an element swapped. BCl3 had over 1% of imaginary modes in a small supercell, which were counted as real, so the products' free energy is rough.

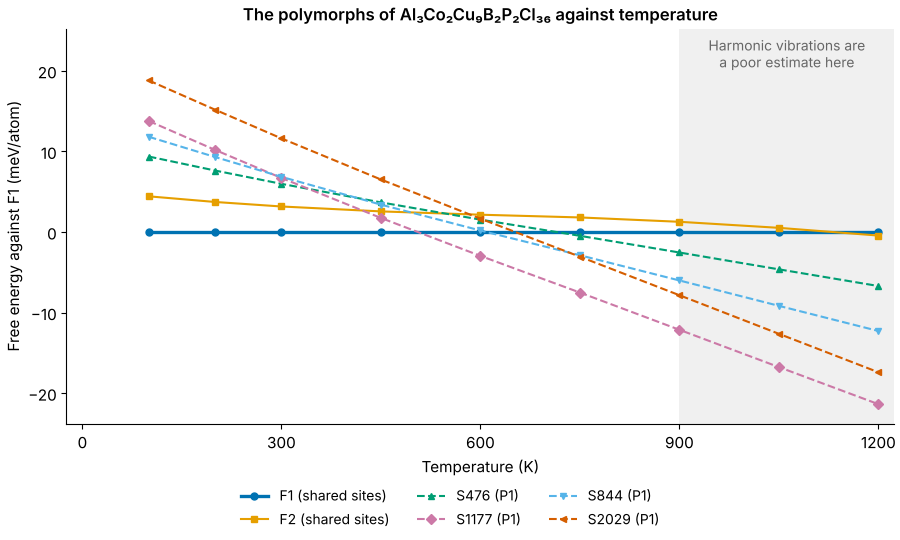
The free energies of the 6 polymorphs that come nearest to the lowest at some temperature up to 900 K, each with harmonic vibrations and any orderings of its own. The lowest is F1 from 100 to 450 K and S1177 from 600 to 900 K. The next is F2 at 300 K, 3.2 meV/atom higher, and S2029 at 900 K, 4.3 meV/atom higher. Dashed lines are rough: S476, S1177, S844 and S2029 owe much to soft modes, where the harmonic estimate is poor.

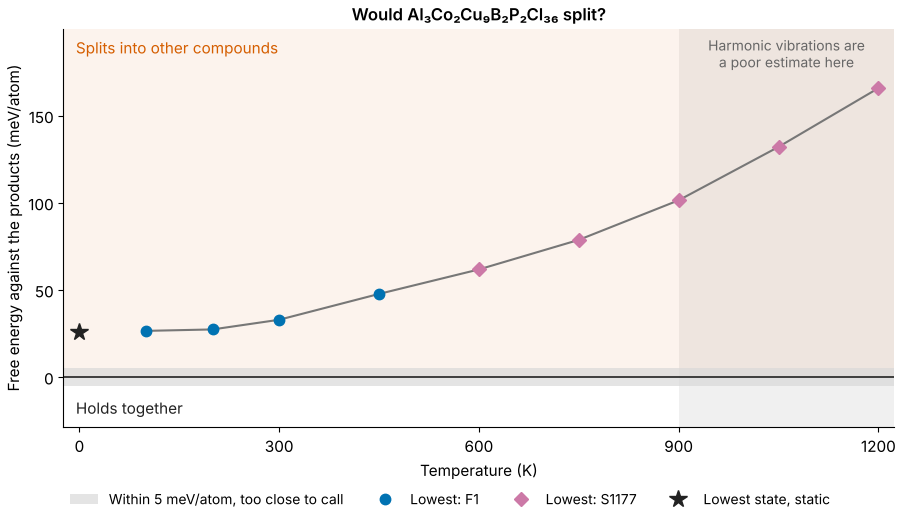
The free energy of the lowest polymorph against the lowest products at each temperature, in the learned potential with harmonic vibrations on both sides. It lies at +32.8 meV/atom at 300 K and +101.4 at 900 K. S1177 owes much to soft modes, where the harmonic estimate is poor. The products are AlCuCl4, AlPCl8, CoCl2, CuCl, BCl3 gas and PCl3 gas at 300 K, and CoCl2, CuCl, AlCl3 gas, BCl3 gas, Cl2 gas and PCl3 gas at 900 K. By 1200 K they are CuCl, AlCl3 gas, BCl3 gas, Cl2 gas, Co2Cl4 gas and PCl3 gas. They form no solid solutions, and nothing is allowed to melt.
